# Absorption with the atoms in motion: Au5I4Cl, polymorph F1

The nominal charges in Au5I4Cl are Au +1, I -1 and Cl -1.

## Absorption with the atoms in motion, of Au5I4Cl in polymorph F1

Structure: F1-219 (P1), 40 atoms, which stands for 35% of the polymorph's weight at 300 K; these results are for that ordering alone

Displacing a supercell's atoms lets light drive transitions that the static crystal forbids, by momentum or by symmetry, and it shifts and smears the allowed ones. So the independent-particle spectrum of the main supercell of 80 atoms, from the calculation of the gap against temperature, is compared at rest and as displaced for 300 K. Each is VASP's, in r²SCAN+rVV10 at the held density, on a 2×3×2 mesh of 6 distinct wave vectors, with Gaussians of 0.1 eV. It is used up to 5.46 eV, within which the empty bands cover every transition. The density comes from one wave vector and the mesh need not have the crystal's symmetry, so directions that should be alike can differ a little.

### At rest

The least gap on the mesh is 1.9465 eV. VASP printed these diagonal components:

```
  frequency dependent IMAGINARY DIELECTRIC FUNCTION (independent particle, no local field effects) density-density
     E(ev)      X         Y         Z
    1.500000    0.000000    0.000000    0.000000
    1.600000    0.000000    0.000000    0.000000
    1.700000    0.000000    0.000000    0.000000
    1.800000    0.000006    0.000011    0.000018
    1.900000    0.000490    0.000688    0.001018
    2.000000    0.009113    0.010782    0.013502
    2.100000    0.048716    0.065276    0.054628
    2.200000    0.201058    0.238435    0.110312
    2.300000    1.072280    0.991033    0.203116
    2.400000    1.847399    2.568573    0.317856
    2.500000    1.716505    2.011026    0.433420
    2.600000    2.371263    1.406846    0.679315
    2.700000    2.572561    1.853600    0.822026
    2.800000    2.956346    2.788182    1.109723
    2.900000    4.407962    4.584498    2.056060
    3.000000    6.358549    7.031524    3.330550
    3.100000    9.361176    9.564089    4.136881
    3.200000   11.362763   10.723032    4.660691
    3.300000   10.163473   10.008579    4.877138
    3.400000    9.814762    9.387024    5.425375
    3.500000    9.766870    8.892829    6.253734
    3.600000    8.172499    8.109112    7.916369
    3.700000    7.938301    7.018504   10.396320
    3.800000    8.304200    7.560561   10.838751
    3.900000    8.245011    8.626965   11.063955
    4.000000    7.414796    8.112704   10.458334
    4.100000    7.111558    8.023592    9.956239
    4.200000    6.690926    8.135271   10.043745
    4.300000    5.900635    6.289253   10.287745
    4.400000    6.613660    6.030900   11.029140
    4.500000    7.566073    7.040571   11.537696
    4.600000    9.492324    8.678176   10.896997
    4.700000    9.090395    9.827268    9.495709
    4.800000    8.528989   10.325584    8.977460
    4.900000    7.814033    9.305074    8.591846
    5.000000    8.401623    8.040309    8.060792
    5.100000    8.382101    7.235964    7.404861
    5.200000    6.508430    5.998486    6.688886
    5.300000    5.598590    5.021292    6.390514
    5.400000    6.191248    5.010460    6.848797
```

### At 300 K, pattern 1, forward

The least gap on the mesh is 1.8138 eV. VASP printed these diagonal components:

```
  frequency dependent IMAGINARY DIELECTRIC FUNCTION (independent particle, no local field effects) density-density
     E(ev)      X         Y         Z
    1.500000    0.000000    0.000000    0.000000
    1.600000    0.000004    0.000014    0.000002
    1.700000    0.000659    0.001485    0.000218
    1.800000    0.018709    0.026060    0.004888
    1.900000    0.125880    0.124453    0.037580
    2.000000    0.393923    0.340118    0.134499
    2.100000    0.874285    0.586350    0.270252
    2.200000    1.177689    1.120556    0.380585
    2.300000    1.438440    1.651431    0.486782
    2.400000    1.847231    1.804260    0.671608
    2.500000    2.329253    2.185118    0.953802
    2.600000    3.441929    2.780607    1.343948
    2.700000    4.754601    3.708110    1.868141
    2.800000    5.532439    4.695645    2.590067
    2.900000    6.117409    6.126188    3.503895
    3.000000    6.989014    7.366534    4.221781
    3.100000    7.846039    7.927856    4.675929
    3.200000    8.056573    7.735727    5.321606
    3.300000    7.956607    7.314263    6.273038
    3.400000    8.129067    7.296194    7.251028
    3.500000    8.018555    7.706896    8.174515
    3.600000    7.884121    7.974345    9.005967
    3.700000    7.366732    7.786541    9.325617
    3.800000    7.107971    7.340581    9.223997
    3.900000    6.919688    7.176305    9.099431
    4.000000    6.658208    7.410224    9.383990
    4.100000    7.168141    8.385678    9.707320
    4.200000    7.969383    9.090759    9.757698
    4.300000    7.285579    8.611234    9.682857
    4.400000    7.080701    7.313356    9.763040
    4.500000    7.832826    6.871297    9.655789
    4.600000    8.048280    7.452005    9.255021
    4.700000    8.649761    8.242804    9.186580
    4.800000    8.692224    9.208218    8.960152
    4.900000    7.992597    8.641158    8.354271
    5.000000    7.592294    7.635777    7.951490
    5.100000    7.067038    6.832049    7.733282
    5.200000    6.385408    6.092087    7.593384
    5.300000    6.259585    5.624777    7.445650
    5.400000    6.032990    5.211927    7.476267
```

### At 300 K, pattern 1, reversed

The least gap on the mesh is 1.7876 eV. VASP printed these diagonal components:

```
  frequency dependent IMAGINARY DIELECTRIC FUNCTION (independent particle, no local field effects) density-density
     E(ev)      X         Y         Z
    1.500000    0.000000    0.000000    0.000000
    1.600000    0.000030    0.000115    0.000026
    1.700000    0.001906    0.006363    0.001952
    1.800000    0.032127    0.066048    0.032707
    1.900000    0.204620    0.192136    0.144461
    2.000000    0.619387    0.442794    0.279822
    2.100000    1.161835    0.828723    0.391636
    2.200000    1.400688    1.243186    0.474206
    2.300000    1.602477    1.685626    0.640236
    2.400000    2.135070    2.280267    0.933764
    2.500000    2.830214    2.886306    1.330995
    2.600000    3.289462    3.602850    1.763799
    2.700000    3.812796    4.525919    2.285934
    2.800000    4.969682    5.658792    2.784696
    2.900000    6.341348    6.627188    3.183769
    3.000000    6.986534    7.285253    3.902152
    3.100000    7.552206    7.957915    4.882743
    3.200000    8.437516    8.212392    5.881306
    3.300000    8.364441    8.353034    6.684777
    3.400000    7.896061    8.207117    7.554078
    3.500000    8.088475    7.662602    8.868941
    3.600000    8.274066    7.424309    9.621567
    3.700000    8.069488    7.731575    9.641776
    3.800000    7.943191    7.327417   10.369107
    3.900000    7.715385    6.979824   10.627001
    4.000000    8.343666    7.150586   10.624465
    4.100000    8.192702    7.188421   10.717559
    4.200000    7.631535    7.214893   10.643447
    4.300000    7.884199    7.966704   10.371072
    4.400000    7.688639    7.775455   10.112203
    4.500000    7.071461    7.241977    9.640155
    4.600000    7.636409    7.493186    9.298284
    4.700000    8.232418    8.221113    8.929022
    4.800000    8.232779    8.561924    8.365864
    4.900000    7.358837    8.355544    8.047022
    5.000000    6.759500    7.744858    7.824270
    5.100000    6.695330    6.889751    7.613580
    5.200000    6.905299    6.530311    7.292906
    5.300000    6.326970    5.999224    7.095328
    5.400000    5.633151    5.202409    7.091955
```

### At 300 K, pattern 2, forward

The least gap on the mesh is 1.6938 eV. VASP printed these diagonal components:

```
  frequency dependent IMAGINARY DIELECTRIC FUNCTION (independent particle, no local field effects) density-density
     E(ev)      X         Y         Z
    1.500000    0.000124    0.000119    0.000019
    1.600000    0.004149    0.003911    0.000733
    1.700000    0.034669    0.026982    0.008542
    1.800000    0.155973    0.081408    0.045834
    1.900000    0.402942    0.189481    0.125027
    2.000000    0.730075    0.399650    0.225403
    2.100000    0.941395    0.839842    0.384690
    2.200000    1.371306    1.258941    0.601912
    2.300000    2.084566    1.550322    0.769664
    2.400000    2.391506    1.960753    1.027509
    2.500000    3.032116    2.462514    1.370114
    2.600000    4.074783    3.312872    1.888794
    2.700000    4.626552    4.206997    2.393782
    2.800000    5.132074    5.003833    3.039782
    2.900000    5.797968    6.302257    3.858853
    3.000000    7.135778    7.533059    4.571263
    3.100000    7.709914    7.956837    5.237406
    3.200000    7.731042    8.214496    5.926952
    3.300000    8.027001    8.304274    6.662205
    3.400000    8.593191    8.184447    7.786801
    3.500000    8.628953    7.449589    8.920518
    3.600000    8.028357    7.453984    9.174435
    3.700000    7.849462    7.352221    9.451057
    3.800000    7.523111    7.244736    9.765133
    3.900000    7.289299    7.577065    9.836128
    4.000000    7.430451    7.369417    9.856912
    4.100000    7.890343    7.088414   10.092397
    4.200000    7.803202    7.119358   10.304357
    4.300000    7.621715    7.428234    9.938110
    4.400000    7.206151    8.254081    9.753155
    4.500000    7.078190    7.890234    9.594192
    4.600000    7.590884    7.793631    9.229932
    4.700000    7.987234    8.314542    8.829125
    4.800000    8.191002    8.452920    8.646461
    4.900000    7.739090    8.419024    8.471434
    5.000000    7.327744    7.611017    8.177788
    5.100000    7.051589    6.831068    7.972668
    5.200000    6.718124    6.246061    7.779740
    5.300000    6.095661    5.626383    7.442778
    5.400000    5.549378    5.048153    7.180229
```

### At 300 K, pattern 2, reversed

The least gap on the mesh is 1.7777 eV. VASP printed these diagonal components:

```
  frequency dependent IMAGINARY DIELECTRIC FUNCTION (independent particle, no local field effects) density-density
     E(ev)      X         Y         Z
    1.500000    0.000000    0.000000    0.000000
    1.600000    0.000074    0.000146    0.000033
    1.700000    0.003831    0.007992    0.001588
    1.800000    0.046285    0.087978    0.018768
    1.900000    0.216468    0.256090    0.081350
    2.000000    0.513029    0.365057    0.178208
    2.100000    0.837026    0.542549    0.274128
    2.200000    1.278041    0.859948    0.397463
    2.300000    1.730246    1.417123    0.565435
    2.400000    2.206607    1.960788    0.757979
    2.500000    2.540898    2.540807    1.018197
    2.600000    3.175598    3.075748    1.511513
    2.700000    3.898667    3.813518    2.141110
    2.800000    4.658220    4.782871    2.725599
    2.900000    5.772277    5.807568    3.425076
    3.000000    6.878477    6.469881    3.879057
    3.100000    7.880629    7.076653    4.369816
    3.200000    8.212280    7.432318    4.837476
    3.300000    8.343856    8.362039    5.606705
    3.400000    8.400473    8.563824    6.558953
    3.500000    7.846843    8.133457    7.513505
    3.600000    7.575820    7.974973    8.313747
    3.700000    7.813594    8.167159    8.924499
    3.800000    8.000064    7.861408    9.582765
    3.900000    7.376312    7.462771    9.806390
    4.000000    7.263332    7.698652    9.487574
    4.100000    7.853160    7.679807    9.706171
    4.200000    7.478336    8.005102   10.039628
    4.300000    6.873241    8.221072   10.229639
    4.400000    6.936383    7.992644   10.111512
    4.500000    7.174077    7.736706    9.930323
    4.600000    7.559710    7.656821    9.436623
    4.700000    7.981601    7.642696    8.938723
    4.800000    8.431892    8.055305    8.415877
    4.900000    8.266068    8.247440    8.206290
    5.000000    7.663274    7.630194    8.164423
    5.100000    7.138763    6.843862    8.020214
    5.200000    6.426249    6.138397    7.861030
    5.300000    5.983263    5.553613    7.657159
    5.400000    5.803201    5.169919    7.514248
```

### The onset and the weight

VASP's data file has the same curves more finely. Averaged over the three directions, over steps of 0.02 eV, and over each pair of arrangements, they are:

```
E (eV), at rest, pattern 1, pattern 2
1.52 0.0000 0.0000 0.0001
1.54 0.0000 0.0000 0.0002
1.56 0.0000 0.0000 0.0005
1.58 0.0000 0.0000 0.0009
1.60 0.0000 0.0000 0.0015
1.62 0.0000 0.0001 0.0026
1.64 0.0000 0.0002 0.0041
1.66 0.0000 0.0005 0.0064
1.68 0.0000 0.0011 0.0095
1.70 0.0000 0.0022 0.0140
1.72 0.0000 0.0041 0.0203
1.74 0.0000 0.0073 0.0289
1.76 0.0000 0.0124 0.0402
1.78 0.0000 0.0199 0.0548
1.80 0.0000 0.0303 0.0729
1.82 0.0000 0.0441 0.0946
1.84 0.0001 0.0617 0.1197
1.86 0.0002 0.0830 0.1479
1.88 0.0004 0.1086 0.1788
1.90 0.0007 0.1385 0.2120
1.92 0.0014 0.1733 0.2472
1.94 0.0026 0.2135 0.2840
1.96 0.0044 0.2596 0.3221
1.98 0.0072 0.3115 0.3615
2.00 0.0112 0.3687 0.4020
2.02 0.0167 0.4301 0.4438
2.04 0.0239 0.4942 0.4875
2.06 0.0329 0.5591 0.5337
2.08 0.0437 0.6232 0.5833
2.10 0.0563 0.6853 0.6369
2.12 0.0713 0.7448 0.6948
2.14 0.0892 0.8019 0.7567
2.16 0.1119 0.8572 0.8222
2.18 0.1422 0.9116 0.8905
2.20 0.1844 0.9662 0.9614
2.22 0.2440 1.0215 1.0349
2.24 0.3273 1.0775 1.1111
2.26 0.4397 1.1343 1.1900
2.28 0.5837 1.1919 1.2711
2.30 0.7568 1.2510 1.3528
2.32 0.9498 1.3128 1.4332
2.34 1.1475 1.3788 1.5101
2.36 1.3302 1.4505 1.5825
2.38 1.4777 1.5284 1.6509
2.40 1.5742 1.6123 1.7177
2.42 1.6121 1.7010 1.7868
2.44 1.5949 1.7930 1.8630
2.46 1.5369 1.8878 1.9497
2.48 1.4601 1.9852 2.0492
2.50 1.3886 2.0863 2.1615
2.52 1.3426 2.1928 2.2850
2.54 1.3331 2.3067 2.4174
2.56 1.3604 2.4295 2.5558
2.58 1.4159 2.5621 2.6974
2.60 1.4858 2.7043 2.8398
2.62 1.5565 2.8545 2.9806
2.64 1.6185 3.0106 3.1183
2.66 1.6684 3.1700 3.2525
2.68 1.7096 3.3308 3.3836
2.70 1.7500 3.4927 3.5135
2.72 1.8005 3.6569 3.6445
2.74 1.8717 3.8255 3.7791
2.76 1.9731 4.0006 3.9195
2.78 2.1107 4.1831 4.0674
2.80 2.2872 4.3721 4.2244
2.82 2.5022 4.5651 4.3917
2.84 2.7531 4.7588 4.5701
2.86 3.0363 4.9498 4.7593
2.88 3.3479 5.1361 4.9574
2.90 3.6841 5.3162 5.1607
2.92 4.0403 5.4900 5.3637
2.94 4.4114 5.6573 5.5606
2.96 4.7924 5.8186 5.7466
2.98 5.1801 5.9743 5.9188
3.00 5.5741 6.1249 6.0772
3.02 5.9774 6.2710 6.2231
3.04 6.3936 6.4129 6.3587
3.06 6.8229 6.5501 6.4848
3.08 7.2586 6.6819 6.6007
3.10 7.6854 6.8066 6.7043
3.12 8.0806 6.9223 6.7940
3.14 8.4186 7.0275 6.8698
3.16 8.6771 7.1212 6.9352
3.18 8.8419 7.2031 6.9961
3.20 8.9099 7.2735 7.0597
3.22 8.8897 7.3332 7.1328
3.24 8.7988 7.3829 7.2196
3.26 8.6610 7.4241 7.3205
3.28 8.5030 7.4590 7.4328
3.30 8.3517 7.4911 7.5510
3.32 8.2302 7.5244 7.6684
3.34 8.1548 7.5626 7.7783
3.36 8.1316 7.6082 7.8749
3.38 8.1550 7.6618 7.9540
3.40 8.2097 7.7226 8.0134
3.42 8.2745 7.7891 8.0534
3.44 8.3281 7.8599 8.0764
3.46 8.3543 7.9339 8.0861
3.48 8.3453 8.0099 8.0866
3.50 8.3030 8.0865 8.0820
3.52 8.2377 8.1609 8.0758
3.54 8.1649 8.2292 8.0707
3.56 8.1027 8.2877 8.0695
3.58 8.0670 8.3329 8.0744
3.60 8.0686 8.3631 8.0875
3.62 8.1098 8.3778 8.1098
3.64 8.1834 8.3782 8.1410
3.66 8.2750 8.3665 8.1789
3.68 8.3678 8.3458 8.2198
3.70 8.4502 8.3202 8.2593
3.72 8.5211 8.2939 8.2928
3.74 8.5897 8.2702 8.3171
3.76 8.6705 8.2507 8.3308
3.78 8.7744 8.2344 8.3343
3.80 8.9020 8.2185 8.3291
3.82 9.0406 8.1991 8.3171
3.84 9.1697 8.1738 8.2997
3.86 9.2668 8.1433 8.2776
3.88 9.3156 8.1119 8.2520
3.90 9.3085 8.0872 8.2248
3.92 9.2469 8.0779 8.1989
3.94 9.1384 8.0908 8.1787
3.96 8.9946 8.1286 8.1680
3.98 8.8302 8.1884 8.1697
4.00 8.6630 8.2621 8.1852
4.02 8.5132 8.3392 8.2134
4.04 8.4002 8.4105 8.2517
4.06 8.3379 8.4706 8.2961
4.08 8.3297 8.5192 8.3419
4.10 8.3651 8.5598 8.3846
4.12 8.4205 8.5966 8.4201
4.14 8.4649 8.6325 8.4457
4.16 8.4679 8.6668 8.4601
4.18 8.4098 8.6964 8.4635
4.20 8.2867 8.7172 8.4579
4.22 8.1124 8.7257 8.4459
4.24 7.9145 8.7207 8.4303
4.26 7.7268 8.7026 8.4136
4.28 7.5804 8.6730 8.3980
4.30 7.4971 8.6330 8.3856
4.32 7.4847 8.5828 8.3778
4.34 7.5367 8.5220 8.3750
4.36 7.6357 8.4510 8.3761
4.38 7.7600 8.3718 8.3776
4.40 7.8911 8.2891 8.3751
4.42 8.0209 8.2099 8.3639
4.44 8.1545 8.1417 8.3415
4.46 8.3061 8.0912 8.3090
4.48 8.4914 8.0618 8.2710
4.50 8.7168 8.0534 8.2345
4.52 8.9717 8.0626 8.2061
4.54 9.2288 8.0847 8.1903
4.56 9.4520 8.1153 8.1878
4.58 9.6091 8.1528 8.1964
4.60 9.6843 8.1979 8.2114
4.62 9.6842 8.2533 8.2283
4.64 9.6337 8.3215 8.2439
4.66 9.5658 8.4017 8.2573
4.68 9.5077 8.4895 8.2694
4.70 9.4724 8.5762 8.2825
4.72 9.4564 8.6511 8.2983
4.74 9.4446 8.7037 8.3170
4.76 9.4184 8.7261 8.3368
4.78 9.3639 8.7142 8.3542
4.80 9.2753 8.6683 8.3649
4.82 9.1553 8.5921 8.3652
4.84 9.0127 8.4919 8.3522
4.86 8.8596 8.3755 8.3246
4.88 8.7089 8.2509 8.2819
4.90 8.5716 8.1252 8.2240
4.92 8.4551 8.0038 8.1515
4.94 8.3612 7.8895 8.0658
4.96 8.2867 7.7827 7.9695
4.98 8.2249 7.6818 7.8669
5.00 8.1673 7.5848 7.7626
5.02 8.1062 7.4900 7.6612
5.04 8.0340 7.3968 7.5655
5.06 7.9433 7.3063 7.4761
5.08 7.8253 7.2199 7.3918
5.10 7.6717 7.1389 7.3097
5.12 7.4762 7.0636 7.2268
5.14 7.2392 6.9936 7.1410
5.16 6.9691 6.9274 7.0512
5.18 6.6823 6.8634 6.9577
5.20 6.4003 6.7998 6.8615
5.22 6.1448 6.7353 6.7642
5.24 5.9347 6.6691 6.6675
5.26 5.7829 6.6007 6.5726
5.28 5.6962 6.5303 6.4808
5.30 5.6737 6.4586 6.3935
5.32 5.7070 6.3862 6.3115
5.34 5.7799 6.3142 6.2357
5.36 5.8706 6.2435 6.1662
5.38 5.9554 6.1748 6.1027
5.40 6.0144 6.1082 6.0444
5.42 6.0362 6.0434 5.9903
5.44 6.0195 5.9797 5.9393
```

Each is summed from zero, a row standing for 0.01 eV on either side, and the table gives the photon energy by which the area reaches each value. Areas are used since the mesh leaves spikes in the curve itself.

| Area under ε₂ from zero (eV) | Reached at rest by (eV) | At 300 K, pattern 1 (eV) | At 300 K, pattern 2 (eV) | Shift (meV) |
| --- | --- | --- | --- | --- |
| 0.01 | 2.174 | 1.908 | 1.854 | −293 ± 27 |
| 0.03 | 2.256 | 1.992 | 1.947 | −286 ± 22 |
| 0.1 | 2.346 | 2.120 | 2.100 | −236 ± 10 |
| 0.3 | 2.479 | 2.316 | 2.304 | −169 ± 6 |
| 1 | 2.865 | 2.654 | 2.637 | −220 ± 8 |
| 3 | 3.190 | 3.063 | 3.060 | −128 ± 2 |

The area in each window, in eV, shows how the motion changes the absorption there.

| Window (eV) | At rest | At 300 K |
| --- | --- | --- |
| 1.5 to 2.0 | 0.0005 | 0.0408 ± 0.0077 |
| 2.0 to 2.5 | 0.3301 | 0.5822 ± 0.0097 |
| 2.5 to 3.0 | 1.2503 | 1.9909 ± 0.0064 |
| 3.0 to 3.5 | 4.0278 | 3.6449 ± 0.0022 |
| 3.5 to 4.0 | 4.3256 | 4.1092 ± 0.0069 |
| 4.0 to 4.5 | 4.0560 | 4.2113 ± 0.0276 |
| 4.5 to 5.0 | 4.5569 | 4.1268 ± 0.0159 |

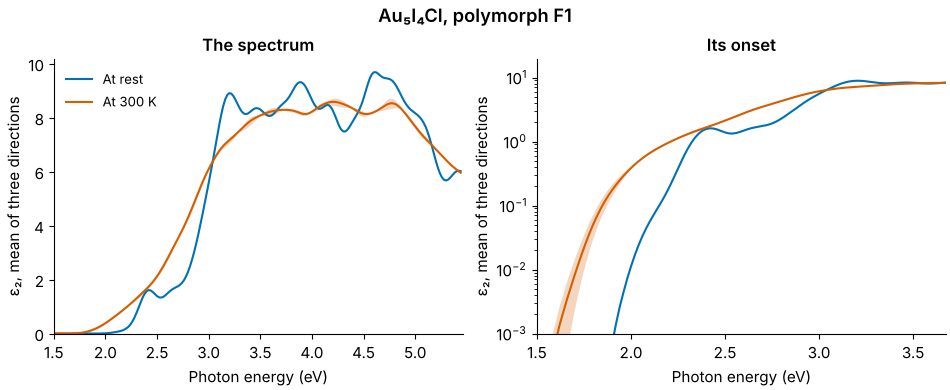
The imaginary part of the permittivity in a supercell of 80 atoms, at rest and displaced as at 300 K, on a linear and a logarithmic scale. The shading spans the two pairs of arrangements. Both curves have the same Gaussian smearing of 0.1 eV.

### Limits

The mesh's least gap at rest is 1.95 eV, against 1.77 eV at the wave vectors where the gap's shift is followed,
  and 1.72 eV on a later band path. A mesh this coarse can leave false peaks in either curve, and no finer one was tried.

The smallest areas can follow the smearing's tail and each arrangement's outermost levels, whose least gaps on the mesh are 1.81, 1.79, 1.69 and 1.78 eV. Those depend on the supercell's size, so these shifts aren't the gap's.

Electrons and holes don't interact, the gap is that of r²SCAN+rVV10, and spin–orbit coupling, thermal expansion and polar waves longer than the supercell are left out.

The bars are half the difference between two pairs of arrangements, and at least one in the last digit. They cover sampling alone, and two pairs can agree by chance.

The displacements are those of PET-MAD's harmonic phonons, and DFT's restoring work on them is 1.03 times the harmonic one.

### Wall time and hardware

VASP, r²SCAN+rVV10, self-consistent density and optical spectrum of a supercell of 80 atoms: 54 min of wall time in one run, on 60 virtual x86-64 CPUs of shared hosts, with one rank on each or on every other one
VASP, r²SCAN+rVV10, self-consistent density and optical spectrum of a supercell of 80 atoms: a median of 82 min of wall time each (46 to 180 over 4 runs, to the nearest minute), on 16 virtual x86-64 CPUs of shared hosts
